# Phonon polaritons: YbTi6CoSbAuF36, polymorph F3

The nominal charges in YbTi6CoSbAuF36 are Yb +3, Ti +4, Co +3, Sb +3, Au +3 and F -1.

The state of this polymorph that was run is F3-1.

The modes are from r²SCAN+rVV10 with a Hubbard U of 1.29 eV on Au, 4.57 eV on Co and 3.39 eV on Yb, and the response to a field from HSE06, in our DFT code. The log of the vibrations tells of the spins and the U.

Light and a polar vibration of the same frequency mix into a phonon polariton. Its wave vector is k = 2πν√ε(ν), where ε(ν) is ε∞ plus each mode's S/(ν₀² − ν²). The strengths S follow from the Born charges and the modes, and are printed in the log of the infrared spectrum.

With ε∞ of 2.412, 2.414 and 2.404 along x, y and z, and without damping, these give the following. A dash marks a negative permittivity, at which no wave travels. Only the diagonal is used, which is approximate in a crystal of this low symmetry.

| cm⁻¹ | ε xx | ε yy | ε zz | k/2π along x, y, z's fields (cm⁻¹) |
| --- | --- | --- | --- | --- |
| 15.4 | 8.08 | 9.08 | 6.36 | 44 46 39 |
| 30.4 | 8.37 | 9.63 | 6.52 | 88 94 78 |
| 45.4 | -2.35 | -69.27 | 3.29 | – – 82 |
| 60.4 | 9.68 | 9.49 | 6.90 | 188 186 159 |
| 75.4 | 10.12 | -9.33 | 2.88 | 240 – 128 |
| 90.4 | 8.37 | 10.50 | 7.20 | 262 293 243 |
| 105.4 | 9.06 | 6.20 | 6.72 | 317 262 273 |
| 120.4 | 11.93 | 11.62 | 7.02 | 416 410 319 |
| 135.4 | 14.39 | 2.98 | 6.72 | 514 234 351 |
| 150.4 | 24.37 | -14.77 | 5.94 | 742 – 366 |
| 165.4 | -4.48 | 3.76 | 2.50 | – 321 262 |
| 180.4 | -8.64 | -0.68 | 3.51 | – – 338 |
| 195.4 | -0.42 | 10.35 | -0.66 | – 629 – |
| 210.4 | -9.71 | -3.66 | 1.42 | – – 250 |
| 225.4 | 12.20 | 578.83 | 347.88 | 787 5423 4204 |
| 240.4 | 4.72 | 55.94 | 29.34 | 523 1798 1302 |
| 255.4 | 1.45 | -5.08 | 11.63 | 308 – 871 |
| 270.4 | 3.39 | -374.62 | -2.08 | 498 – – |
| 285.4 | 10.13 | 4.33 | 2.82 | 908 594 479 |
| 300.4 | 2.07 | -2.25 | 3.23 | 433 – 540 |
| 315.4 | 5.25 | -2.06 | 0.27 | 723 – 164 |
| 330.4 | 4.98 | 1.79 | 3.10 | 738 442 582 |
| 345.4 | -1.58 | 2.31 | 1.84 | – 525 468 |
| 360.4 | 2.17 | -0.98 | 2.52 | 531 – 573 |
| 375.4 | 5.59 | 2.40 | 4.32 | 888 582 780 |
| 390.4 | 0.86 | 2.94 | -1.72 | 362 670 – |
| 405.4 | 4.21 | 4.47 | 3.48 | 832 857 757 |
| 420.4 | 5.67 | 6.72 | 4.24 | 1001 1090 865 |
| 435.4 | 10.34 | -9.83 | 5.25 | 1400 – 998 |
| 450.4 | 0.24 | 4.24 | 5.11 | 222 927 1018 |
| 465.4 | 12.85 | 9.62 | 7.38 | 1668 1443 1264 |
| 480.4 | 12.00 | 5.55 | 9.68 | 1664 1132 1495 |
| 495.4 | -4.10 | -0.97 | 4.22 | – – 1018 |
| 510.4 | -5.13 | -23.53 | -47.45 | – – – |
| 525.4 | 14.86 | -0.39 | 46.43 | 2025 – 3580 |
| 540.4 | 15.82 | 0.72 | 4.39 | 2150 457 1133 |
| 555.4 | 14.98 | 3.57 | -0.48 | 2150 1050 – |
| 570.4 | -7.29 | 5.07 | -0.63 | – 1284 – |
| 585.4 | 6.42 | 19.53 | 1.35 | 1483 2587 679 |
| 600.4 | -3.22 | -3.65 | 1.71 | – – 784 |
| 615.4 | 1.87 | -4.25 | -0.46 | 842 – – |
| 630.4 | -4.06 | -2.61 | 0.38 | – – 390 |
| 645.4 | -0.53 | 2.02 | 5.50 | – 917 1513 |
| 660.4 | -3.79 | -0.38 | -1.21 | – – – |
| 675.4 | 0.14 | 0.56 | 7.57 | 248 507 1859 |
| 690.4 | 0.09 | 1.20 | 2.80 | 206 756 1154 |
| 705.4 | -7.38 | -15.03 | -9.30 | – – – |
| 720.4 | 0.53 | -0.13 | 2.12 | 523 – 1048 |
| 735.4 | 2.59 | 1.12 | -1.68 | 1184 779 – |
| 750.4 | 0.13 | 1.54 | -0.11 | 275 932 – |
| 765.4 | 1.44 | 3.97 | 5.12 | 919 1525 1732 |
| 780.4 | 0.56 | -0.72 | -0.92 | 586 – – |
| 795.4 | -0.89 | 0.20 | -0.35 | – 358 – |
| 810.4 | 0.49 | 0.56 | 0.34 | 566 604 475 |
| 825.4 | 0.76 | 0.77 | 0.62 | 719 725 651 |
| 840.4 | 0.92 | 0.93 | 0.81 | 808 810 758 |
| 855.4 | 1.05 | 1.05 | 0.96 | 875 876 838 |
| 870.4 | 1.14 | 1.15 | 1.08 | 931 933 903 |
| 885.4 | 1.23 | 1.23 | 1.17 | 981 984 960 |
| 900.4 | 1.30 | 1.31 | 1.26 | 1027 1029 1010 |
| 915.4 | 1.36 | 1.37 | 1.33 | 1069 1072 1056 |
| 930.4 | 1.42 | 1.43 | 1.40 | 1109 1112 1099 |
| 945.4 | 1.47 | 1.48 | 1.45 | 1147 1150 1139 |
| 960.4 | 1.52 | 1.53 | 1.50 | 1183 1186 1177 |
| 975.4 | 1.56 | 1.57 | 1.55 | 1218 1221 1214 |
| 990.4 | 1.60 | 1.61 | 1.59 | 1252 1255 1249 |

Where some of the whole tensor's principal values are negative and others positive the crystal is hyperbolic, and guides light on cones. These are the ranges over which the number of negative values stays the same, leaving out those narrower than 3 cm⁻¹:

| From (cm⁻¹) | To (cm⁻¹) | Signs |
| --- | --- | --- |
| 139 | 142 | one principal value negative |
| 152 | 158 | one principal value negative |
| 159 | 162 | one principal value negative |
| 213 | 217 | one principal value negative |
| 217 | 222 | one principal value negative |
| 222 | 228 | one principal value negative |
| 242 | 246 | two negative |
| 253 | 258 | one principal value negative |
| 265 | 270 | one principal value negative |
| 314 | 318 | one principal value negative |
| 335 | 339 | one principal value negative |
| 341 | 348 | one principal value negative |
| 354 | 357 | one principal value negative |
| 357 | 367 | one principal value negative |
| 433 | 438 | one principal value negative |
| 447 | 450 | one principal value negative |
| 475 | 480 | one principal value negative |
| 484 | 490 | one principal value negative |
| 491 | 495 | one principal value negative |
| 495 | 505 | one principal value negative |
| 513 | 527 | one principal value negative |
| 528 | 532 | one principal value negative |
| 534 | 543 | one principal value negative |
| 543 | 554 | two negative |
| 554 | 560 | one principal value negative |
| 560 | 563 | two negative |
| 563 | 566 | one principal value negative |
| 566 | 573 | two negative |
| 573 | 585 | two negative |
| 585 | 589 | one principal value negative |
| 589 | 593 | two negative |
| 593 | 609 | one principal value negative |
| 609 | 615 | two negative |
| 615 | 621 | one principal value negative |
| 622 | 625 | two negative |
| 628 | 645 | two negative |
| 648 | 653 | one principal value negative |
| 653 | 657 | two negative |
| 657 | 661 | all three negative |
| 666 | 677 | one principal value negative |
| 677 | 683 | two negative |
| 683 | 693 | one principal value negative |
| 699 | 705 | one principal value negative |
| 705 | 710 | two negative |
| 716 | 721 | one principal value negative |
| 728 | 741 | one principal value negative |
| 741 | 753 | two negative |
| 755 | 762 | two negative |
| 762 | 765 | one principal value negative |
| 768 | 773 | one principal value negative |
| 773 | 785 | two negative |
| 785 | 792 | one principal value negative |
| 792 | 799 | two negative |

A flat face binds a surface polariton near where ε rises through −1, and a small sphere resonates where it rises through −2. Taking each axis as if it were isotropic, and leaving out crossings that lie within 1 cm⁻¹ of a mode with strength along that axis:

| Axis | ε = −1 (cm⁻¹) | ε = −2 (cm⁻¹) |
| --- | --- | --- |
| x | 140, 167, 212, 224, 235, 239, 245, 279, 288, 346, 355, 381, 386, 450, 469, 487, 492, 496, 512, 535, 549, 579, 607, 643, 663, 671, 679, 701, 747, 756, 771, 795 | 140, 195, 211, 224, 235, 239, 244, 279, 345, 354, 381, 449, 468, 487, 491, 511, 535, 548, 577, 604, 637, 662, 667, 745, 755, 770, 794 |
| y | 110, 127, 135, 140, 186, 194, 201, 211, 227, 247, 263, 310, 316, 319, 328, 343, 360, 439, 478, 487, 524, 537, 545, 561, 604, 610, 619, 624, 638, 652, 655, 719, 731, 745, 757, 772, 779 | 110, 127, 135, 140, 201, 211, 227, 247, 300, 310, 315, 342, 356, 359, 478, 486, 522, 536, 561, 603, 610, 618, 624, 633, 650, 718, 730, 744, 756, 771, 775 |
| z | 170, 227, 245, 260, 271, 307, 321, 338, 493, 513, 530, 539, 555, 561, 570, 581, 593, 615, 627, 661, 681, 709, 737, 746, 780, 793 | 170, 195, 227, 245, 260, 270, 306, 320, 337, 492, 512, 530, 538, 553, 561, 570, 579, 592, 613, 624, 656, 659, 680, 707, 735, 744, 772, 776 |

With a break of under 0.5 cm⁻¹ taken as none, the widest band in which ε is under −1 is 625.1–642.6 cm⁻¹ along x, 507.2–524.0 cm⁻¹ along y and 543.4–554.7 cm⁻¹ along z. Such a band can end within 1 cm⁻¹ of a mode, and so at a crossing that the table leaves out.

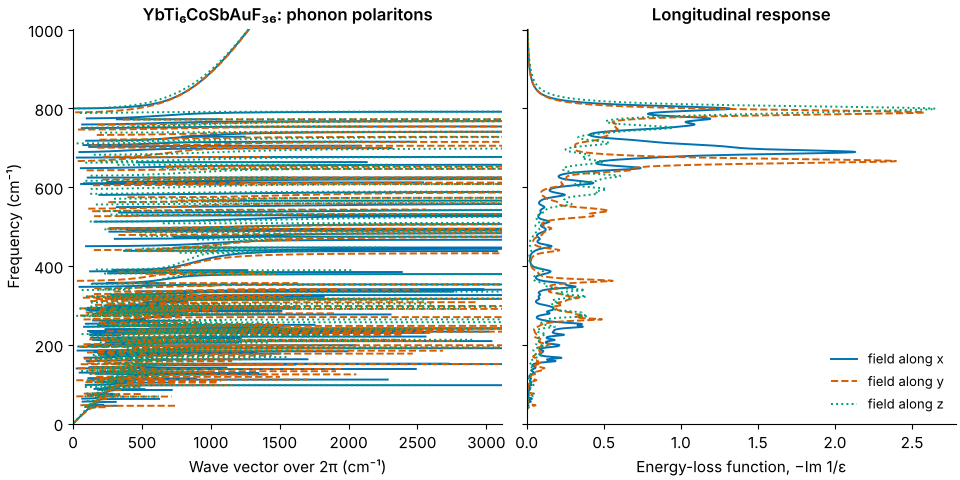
Left: the dispersion of light in polymorph F3 of YbTi6CoSbAuF36, without damping, for a field along each Cartesian axis. No wave travels where a curve is missing. Right: the energy-loss function with the assumed widths, which peaks at the longitudinal frequencies.

The widest ranges over which it is hyperbolic without a break, on a grid with steps of 0.17 cm⁻¹, are 507–625, 728–765 and 768–802 cm⁻¹.
